# The vibrations of MgTiH2N

The nominal charges in MgTiH2N are Mg +2, Ti +3, H -1 and N -3. These are the harmonic vibrations of its low states, in a learned interatomic potential.

## S1, at 0.0 meV/atom

Harmonic phonons, in a supercell of 180 atoms: the mean frequency is 20.05 THz and the highest 45.18 THz.
At the few wave vectors tested for instability, no mode lies below 0.3i THz.
The zero-point energy is 124.4 meV/atom. The vibrational free energy is 110.6 meV/atom at 300 K and -24.4 at 900 K, with entropies of 1.30 and 3.69 k per atom.

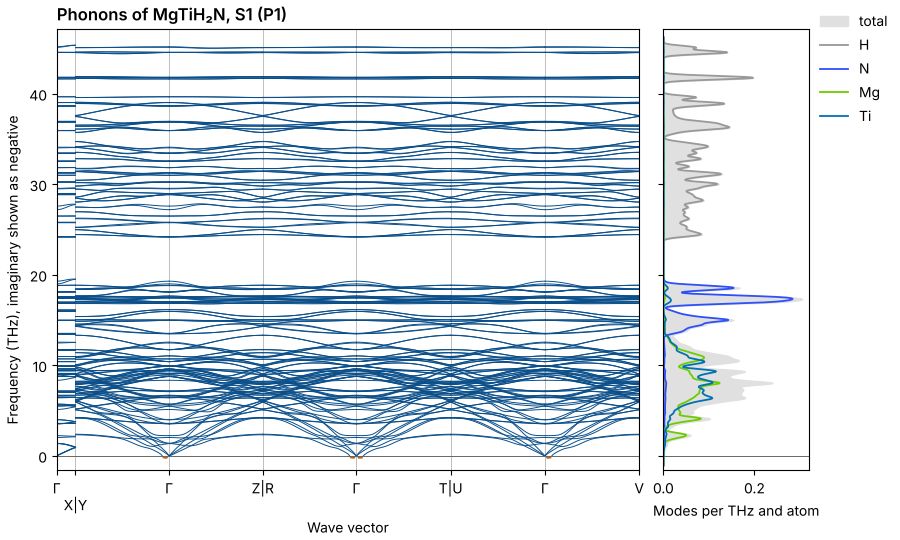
The phonon dispersion of S1, the lowest state, and its density of states by element, from finite displacements in a supercell of 960 atoms in the learned potential, with no splitting of longitudinal and transverse optical modes at Γ. A branch dips to 0.22i THz, but only where it is interpolated: at the wave vectors that the supercell holds, none is imaginary. The top tenth of the frequency range, which ends near 45.3 THz, is 99% H by kinetic energy, and the lowest 15% of the modes are 52% Mg and 43% Ti.

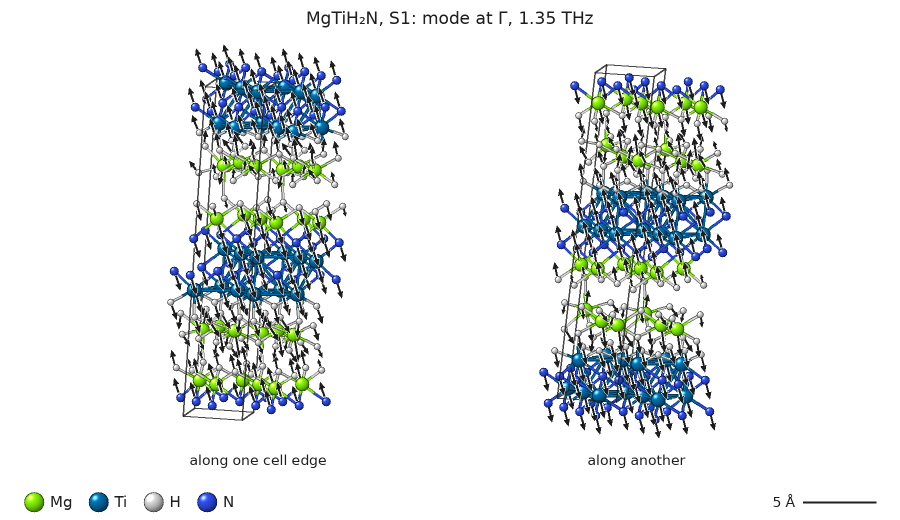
The lowest optical mode at Γ, in S1: 1.35 THz (45 cm⁻¹). By kinetic energy it is 53% Ti, 31% Mg and 15% N. The arrows give the atoms' displacements, much enlarged and seen along two edges of the cell. Those under 15% of the largest are left out.

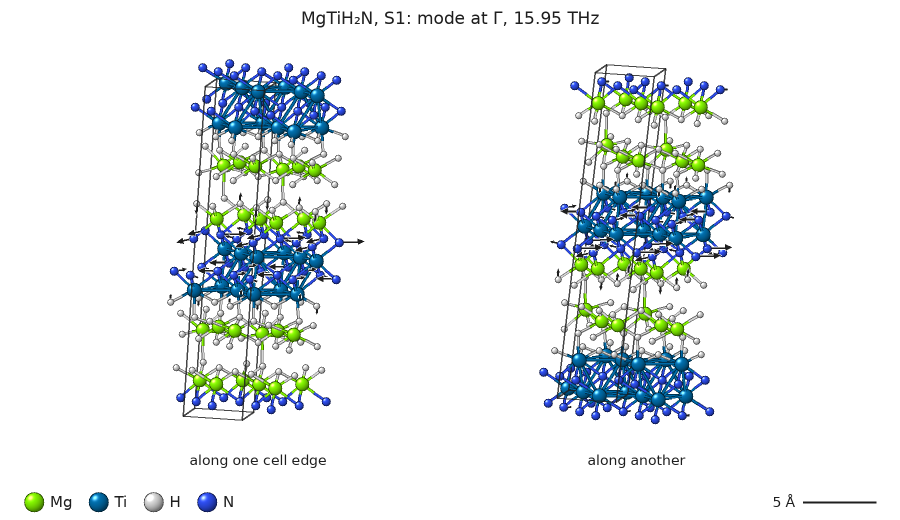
The mode at Γ in which N carries most of the motion, in S1: 15.95 THz (532 cm⁻¹). By kinetic energy it is 99% N. The arrows give the atoms' displacements, much enlarged and seen along two edges of the cell. Those under 15% of the largest are left out.

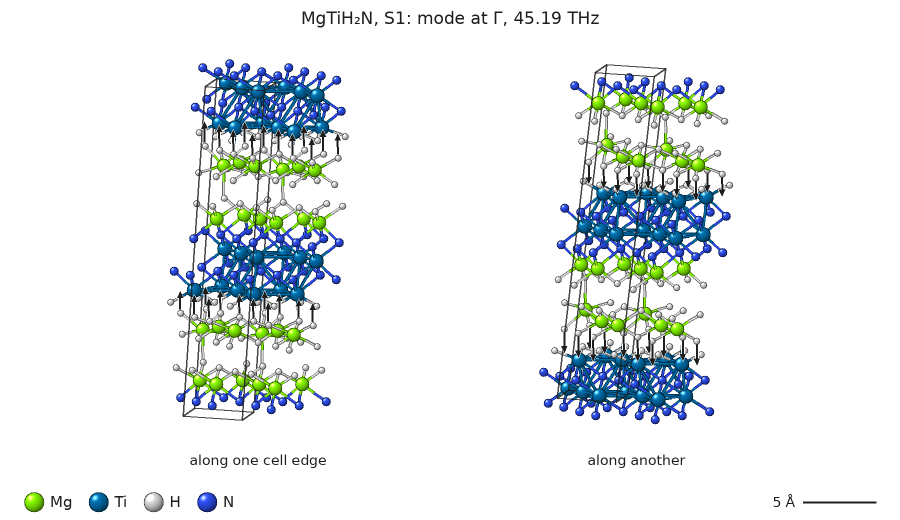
The highest mode at Γ, in S1: 45.19 THz (1507 cm⁻¹). By kinetic energy it is 99% H. The arrows give the atoms' displacements, much enlarged and seen along two edges of the cell. Those under 15% of the largest are left out.

## S41, at +7.2 meV/atom

Harmonic phonons, in a supercell of 200 atoms: the mean frequency is 20.02 THz and the highest 46.44 THz.
This small supercell only interpolates most wave vectors, so imaginary modes in it are weak evidence of instability. They came out at q = (0, 0, 0.5), 0.57i THz (its cell is too large to follow).
The zero-point energy is 124.2 meV/atom. The vibrational free energy is 109.6 meV/atom at 300 K and -27.8 at 900 K, with entropies of 1.35 and 3.74 k per atom.

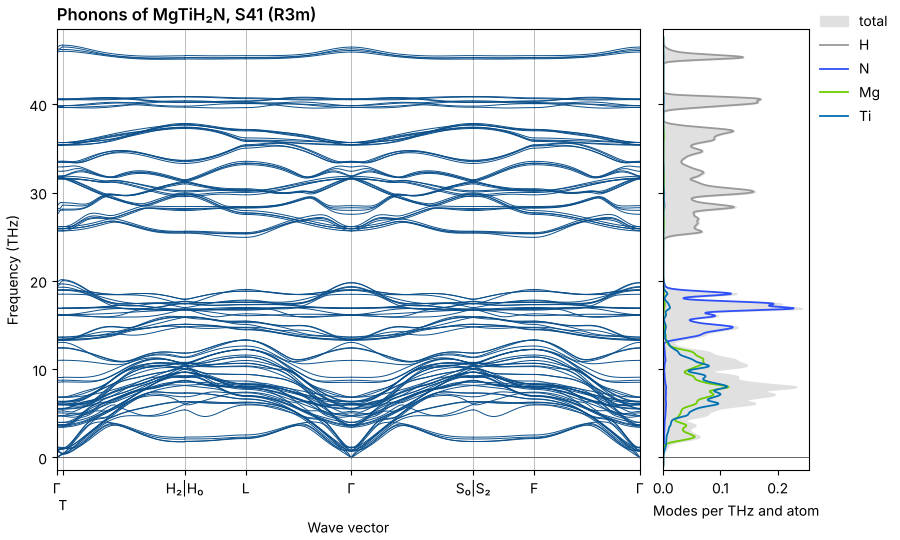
The phonon dispersion of S41, at +7.2 meV/atom, and its density of states by element, from finite displacements in a supercell of 1280 atoms in the learned potential, with no splitting of longitudinal and transverse optical modes at Γ. No branch is imaginary by more than 0.1i THz. The search's smaller supercell had given 0.57i THz at q = (0, 0, 0.5), which this one doesn't bear out. The top tenth of the frequency range, which ends near 46.7 THz, is 99% H by kinetic energy, and the lowest 15% of the modes are 49% Mg and 45% Ti.

## S69, at +9.1 meV/atom

Harmonic phonons, in a supercell of 200 atoms: the mean frequency is 20.21 THz and the highest 46.21 THz.
At Γ, in THz: 0.50i 0.49i 0.00 0.00 0.00 0.97 3.40 3.41 3.47 3.47 5.28 5.29 5.29 5.35 5.35 5.66 6.14 6.14 6.20 6.20 8.54 8.92 12.28 12.33 13.10 13.10 13.11 13.12 16.82 16.82 16.83 16.83 19.06 19.13 20.15 20.43 25.98 26.02 26.11 26.12 29.17 29.45 29.48 29.67 30.10 30.11 31.60 32.66 32.72 35.54 35.55 35.81 35.82 36.97 40.72 40.73 41.90 41.90 44.55 46.21
Unstable at q = (0, 0, 0), 0.50i THz; q = (0, 0, 0.333), 0.43i THz; q = (0, 0, 0.5), 0.36i THz.
Following a mode lowered the energy by 6.1 meV/atom, so this is a saddle point.
On the mesh, 0.1% of the modes came out below 0.3i THz. Imaginary modes count as real in what follows.
The zero-point energy is 125.4 meV/atom. The vibrational free energy is 111.9 meV/atom at 300 K and -22.2 at 900 K, with entropies of 1.29 and 3.67 k per atom.

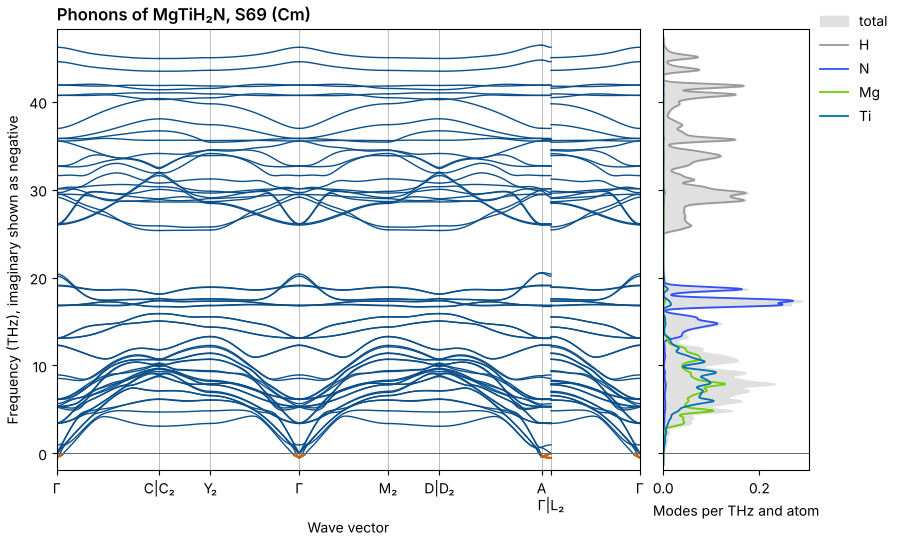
The phonon dispersion of S69, at +9.1 meV/atom, and its density of states by element, from finite displacements in a supercell of 1440 atoms in the learned potential, with no splitting of longitudinal and transverse optical modes at Γ. Branches fall to 0.50i THz, though under 0.05% of the mesh's modes lie below 0.3i THz, so it is dynamically unstable. The top tenth of the frequency range, which ends near 46.4 THz, is 99% H by kinetic energy.

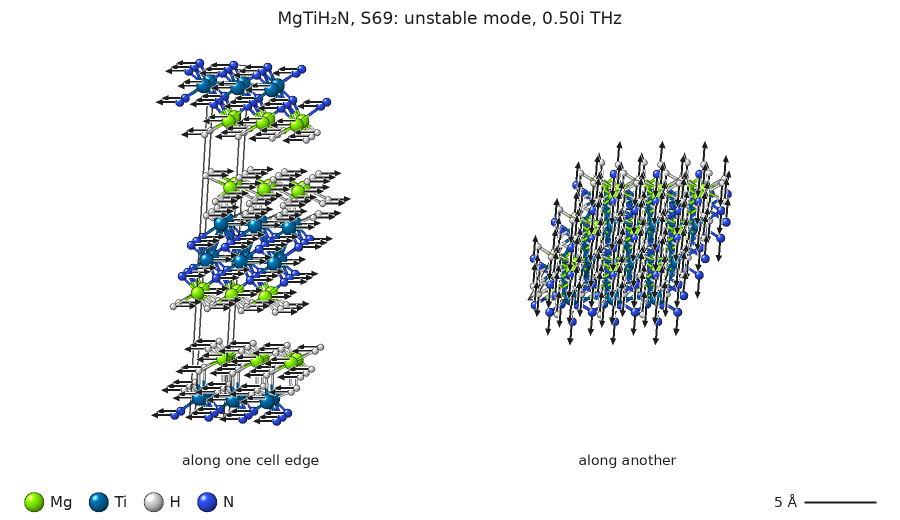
The softest mode of S69 among the wave vectors that the supercell holds, 0.50i THz at Γ, which is 53% Ti, 29% Mg and 16% N by kinetic energy. Moved along it and relaxed, the structure fell by 6.1 meV/atom. The arrows give the atoms' displacements, much enlarged and seen along two edges of the cell. Those under 15% of the largest are left out.
